# Polymorphs under pressure: TaVCu18As3PO24, polymorph S51

DFT here is VASP in r²SCAN+rVV10.

The nominal charges in TaVCu18As3PO24 are Ta +5, V +5, Cu +1, As +5, P +5 and O -2.

## The polymorphs of TaVCu18As3PO24 under pressure

Pressure favours the denser polymorph, since its free energy rises at a rate equal to its volume. All are counted from S51, which has the lowest free energy at 300 K among those calculated in DFT, though it need not have the lowest static energy. To first order, one that lies ΔF above it and differs in volume by ΔV overtakes it at P = −ΔF/ΔV, where one GPa times one Å³ is 6.2415 meV. The static energy ΔE gives a second estimate, without vibrations or the orderings' entropy.

No new runs are needed for this. A static energy is that of the polymorph's lowest state, as it was relaxed for the ranking in r²SCAN+rVV10, with no spin–orbit coupling, and a volume is the mean over its states by their shares at 300 K. The free energies are those of the polymorphs' ranking, which adds the learned potential's harmonic vibrations and the orderings' entropy to DFT's energies. A relaxation settles a volume only roughly, so a ΔV within a chosen 0.5%, here 0.057 Å³/atom, is taken to leave the crossing unresolved.

| polymorph | volume (Å³/atom) | ΔV (Å³/atom) | ΔF at 300 K (meV/atom) | static ΔE (meV/atom) | crossing at 300 K (GPa) | static crossing (GPa) |
| --- | --- | --- | --- | --- | --- | --- |
| S51 | 11.454 | 0.000 | 0.00 | 0.00 | — | — |
| F2 | 11.457 | +0.003 | +0.36 | +1.65 | unresolved | unresolved |
| S73 | 11.420 | -0.034 | +1.61 | +0.95 | unresolved | unresolved |
| F1 | 12.286 | +0.832 | +3.82 | +4.58 | none | none |
| S9 | 12.352 | +0.898 | +5.95 | +4.59 | none | none |
| S23 | 12.430 | +0.976 | +10.08 | +9.02 | none | none |
| S52 | 12.654 | +1.200 | +11.37 | +13.50 | none | none |
| F3 | 12.556 | +1.102 | +12.86 | +14.40 | none | none |
| S629 | 11.449 | -0.005 | +17.30 | +16.27 | unresolved | unresolved |
| S868 | 11.939 | +0.485 | +41.96 | +42.67 | none | none |

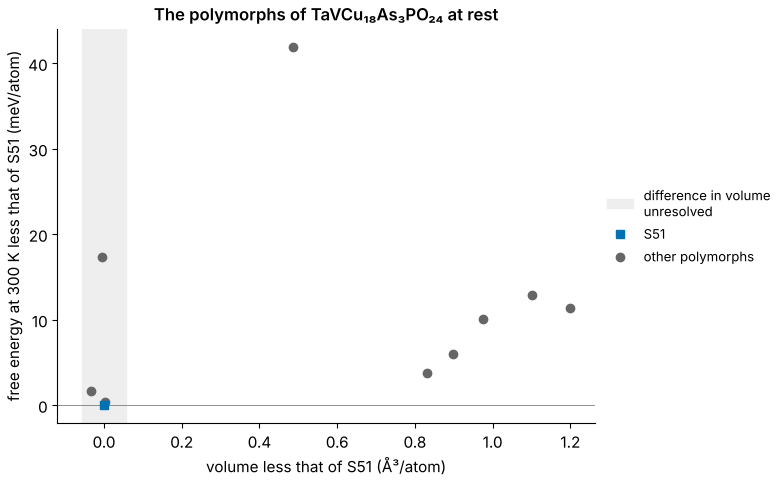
Each polymorph's free energy at 300 K against its static volume, both counted from those of S51. Pressure favours the points to the left.

First order neglects that two polymorphs may compress differently, so it holds only at a pressure that is small beside the bulk modulus. That of S51 is 82.6 GPa, and the order is followed to a fifth of it, 16.5 GPa. No polymorph that is more than 0.5% denser overtakes S51 at 300 K up to 16.5 GPa. Allowing for a volume that is up to 0.057 Å³/atom smaller than calculated, F2 and S73 might overtake S51 below 16.5 GPa.

### How far to trust it

The thermal terms are the learned potential's and harmonic, which is poor for a polymorph with soft modes, and nothing here measures their error. The volumes are static ones at rest, so thermal expansion is left out. Only polymorphs that were calculated in DFT are compared, so a denser one that is high at rest would be missed, and so would decomposition into other compounds.
